# The statistical mechanics of Ta3Al5Te12N2

The nominal charges in Ta3Al5Te12N2 are Ta +5, Al +3, Te -2 and N -3. This works out the orderings within each of its polymorphs, which polymorph is lowest at each temperature, and whether it would split into other compounds. These energies come from a learned interatomic potential, not from DFT, and are for static structures at zero pressure. Heights are in meV per atom above the lowest state that the search found. A structure is given by its space group, its conventional cell in Å and degrees, and one atom of each site, with its Wyckoff position and fractional coordinates. Wave vectors and meshes refer to the primitive cell that was calculated, which isn't always the one printed. An atom's neighbours are those within 1.2 times the distance of its nearest, with each distance scaled by the two atoms' covalent radii, and any within the sum of those radii.

## Exchanges

The energy in eV to exchange two atoms and relax, from the cheapest to the dearest exchange tried:
In S1, in a cell of 44 atoms: N with Te, 1.43 to 5.13; Al with Ta, 1.49 to 3.38.
In S2, in a cell of 44 atoms: N with Te, 2.13 to 4.23; Al with Ta, 1.77 to 3.50.
In S3, in a cell of 44 atoms: N with Te, 3.39 to 5.23; Al with Ta, 1.17 to 3.65.
In S4, in a cell of 44 atoms: N with Te, 1.97 to 5.01; Al with Ta, 1.28 to 3.18.
In S5, in a cell of 44 atoms: N with Te, 1.81 to 4.83; Al with Ta, 1.68 to 3.57.
In S6, in a cell of 44 atoms: N with Te, 1.49 to 5.29; Al with Ta, 1.33 to 2.75.
In S7, in a cell of 44 atoms: N with Te, 1.75 to 4.17; Al with Ta, 1.31 to 3.33.
In S8, in a cell of 44 atoms: N with Te, 1.77 to 5.85; Al with Ta, 1.22 to 3.34.
In S9, in a cell of 44 atoms: N with Te, 1.13 to 5.41; Al with Ta, 1.07 to 3.17.
In S10, in a cell of 44 atoms: N with Te, 2.24 to 5.68; Al with Ta, 1.42 to 3.29.
In S11, in a cell of 44 atoms: N with Te, 1.63 to 4.59; Al with Ta, 1.10 to 3.71.
In S12, in a cell of 44 atoms: N with Te, 1.28 to 6.13; Al with Ta, 1.38 to 3.05.

## Competing phases

79 phases of these elements were relaxed in the same potential. They are known or predicted structures, some with an element swapped. The lowest mixture of them with the composition Ta3Al5Te12N2, by shares of the atoms, with formation energies in eV per atom:
0.1818 of AlN (P63mc), -1.6072
0.3409 of Al2Te3 (P21/c), -0.5677
0.2045 of TaTe2 (C2/m), -0.4779
0.2727 of TaTe3 (P21/m), -0.3899
The mixture's formation energy is -0.6898 and that of the lowest state of Ta3Al5Te12N2 is -0.5380 eV per atom, so the crystal lies 151.8 meV/atom above the mixture at 0 K, without zero-point energy. At 0 K in this potential, Ta3Al5Te12N2 is unstable against decomposition into AlN, Al2Te3, TaTe2 and TaTe3. A competing phase that the list lacks would raise that height.

Other phases, with the space group that each started in, its formation energy in eV per atom and its height in meV per atom above that mixture's plane:
TaTe2 (C2/m) -0.477, +1
Al2Te3 (Cc) -0.566, +2
Al2Te3 (Imm2) -0.565, +2
TaTe4 (P4/ncc) -0.335, +2
Al7Te10 (R32) -0.567, +14
TaTe3 (P21/m) -0.376, +14
TaTe4 (P4/mcc) -0.322, +15
TaTe2 (P-6m2) -0.455, +23
TaTe2 (P63mc) -0.455, +23
AlN (F-43m) -1.581, +26
Al2Te5 (I4/m) -0.415, +27
Al2Te5 (C2/m) -0.410, +32
Al2Te5 (C2/c) -0.408, +33
Al2Te5 (Cmc21) -0.407, +35
Ta3AlTe6 (Pnma) -0.494, +59
Ta2AlTe4 (P21/c) -0.512, +73
TaTe5 (Cmcm) -0.215, +87
Ta2Te3 (C2/m) -0.460, +88
Ta7Te12 (C2/m) -0.414, +101
Ta5Te8 (C2/m) -0.418, +114
Te (P3221) 0.000, +126
Te (P3121) 0.000, +126
Te (Cmmm) 0.000, +126
Ta2Te3 (P21/m) -0.409, +139
Ta3Te4 (P63/m) -0.406, +173
AlTe (C2/m) -0.493, +186
AlTe (P63/mmc) -0.491, +187
Te (Pm-3m) 0.066, +192
Ta4AlTe4 (Pbam) -0.416, +302
TaN (P-6m2) -1.256, +327
TaN (P-62m) -1.241, +342
Ta9Te8 (P1) -0.318, +367
Ta5N6 (P63/mcm) -1.191, +429
Ta3Te2 (I4/mmm) -0.310, +449
Ta2N (P-31m) -0.990, +460
Ta21Te13 (P6mm) -0.318, +460
Ta4N5 (I4/m) -1.145, +483
Ta3Te2 (Aem2) -0.256, +504
Ta2Te (P4/nmm) -0.286, +544
Ta2N3 (Pnma) -1.111, +552
Ta2N (P-3m1) -0.882, +568
Ta5Te2 (I4/mmm) -0.245, +636
Ta3N5 (Cmcm) -1.040, +644
Ta3Al2N (P4132) -0.685, +647
TaAl3 (I4/mmm) -0.357, +862
TaAl2 (Pnma) -0.306, +908
Ta6Al7 (R-3m) -0.280, +928
Ta2Al (P42/mnm) -0.264, +934
Ta3Al2 (P4/mbm) -0.266, +935
Ta3Al2 (P4132) -0.264, +937
Ta4Al5 (I4/mmm) -0.267, +942
Ta5Al3 (I4/mcm) -0.253, +947
Ta8N (P42/mnm) -0.324, +947
Ta5Al3 (I4/mcm) -0.235, +965
TaAl (Cmmm) -0.235, +971
Ta11Al4 (P2/m) -0.190, +1005
Ta32N3 (P2/m) -0.243, +1007
Ta3Al (Cmcm) -0.174, +1020
Ta5Al3 (P63/mcm) -0.170, +1030
Ta17Al12 (I-43m) -0.170, +1032
TaAl5 (P6322) -0.187, +1035
Ta3Al (Pm-3n) -0.122, +1072
Ta5Al (Cmmm) -0.078, +1111
Ta8Al (I4/mmm) -0.051, +1136
Ta (Im-3m) 0.000, +1182
Ta (P-421m) 0.008, +1190
Ta (P42/mnm) 0.008, +1190
Al (Fm-3m) 0.000, +1230
Al (P63/mmc) 0.014, +1244
Al (P63/mmc) 0.035, +1265
Al (Im-3m) 0.105, +1335
N2 (P213) 0.000, +1984
N2 (Pa-3) 0.000, +1984
N2 (P42/mnm) 0.000, +1984
N2 (R-3c) 0.002, +1986

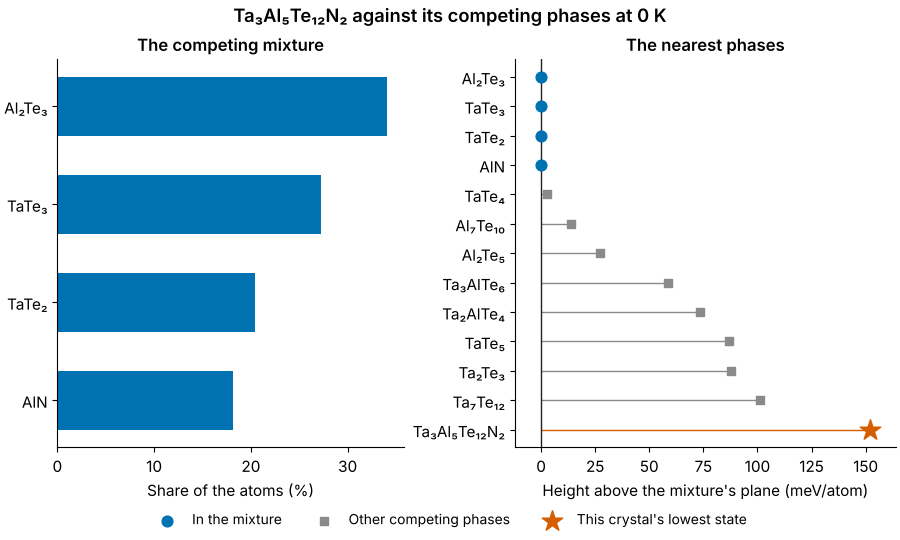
At 0 K the lowest state of Ta3Al5Te12N2 lies 151.8 meV/atom above the lowest mixture of the competing phases that were tried, which by shares of the atoms is 34% Al2Te3, 27% TaTe3, 20% TaTe2 and 18% AlN. On the right, the lowest form of each nearby phase is set against a plane through the mixture's energies.

## The polymorphs against temperature

A polymorph is one ordered structure, or one framework with all its orderings, and states of nearly the same structure count as one. Its free energy is its static energy, with the free energy of its own orderings if it has any, plus harmonic vibrations, which for a framework are interpolated between those of up to three orderings. The symmetry copies of a framework's lowest ordering don't count as entropy in it. Polymorphs don't mix: at each temperature the crystal takes the one of lowest free energy. The harmonic estimate flatters floppy frameworks, above all when hot, and knows nothing of melting. Orderings are worked out for only a few frameworks at most, so any other polymorph has no entropy of mixing, and its free energy is an upper bound.

The polymorphs in order of free energy at 300 K, with the space group (at a tolerance of its own, so it can differ from the other tables') and the volume in Å³/atom of the lowest state, and the energy in meV per atom above the products: static, and then the free energy at 100, 300, 600 and 900 K:
S1, P1, 28.94: +151.8; +147.8, +144.6, +138.9, +132.8
S3, P1, 29.04: +154.7; +150.6, +147.1, +141.1, +134.8
S5, P1, 29.17: +156.4; +152.1, +148.3, +142.0, +135.3
S9, P1, 30.13: +157.1; +152.8, +148.8, +142.2, +135.3
S11, P1, 29.95: +157.4; +153.1, +149.3, +142.8, +136.0
S8, P1, 29.52: +157.1; +153.0, +149.5, +143.6, +137.4
S16, P1, 29.42: +158.0; +153.6, +149.6, +142.8, +135.7
S13, P1, 29.41: +157.6; +153.3, +149.6, +143.3, +136.7
S7, P1, 29.44: +157.0; +153.0, +149.6, +143.9, +137.8
S6, P1, 29.00: +156.8; +152.8, +149.7, +144.2, +138.5
S10, P1, 28.99: +157.1; +153.2, +149.8, +144.0, +138.0
S24, P1, 29.95: +159.4; +154.7, +150.2, +142.6, +134.7
S19, P1, 29.55: +158.5; +154.2, +150.5, +144.2, +137.6
S12, P1, 28.23: +157.5; +153.4, +150.7, +145.9, +140.7
S20, P1, 29.98: +158.9; +154.6, +150.8, +144.2, +137.4
S34, P1, 29.78: +161.4; +156.8, +152.4, +144.9, +137.2
S125, P1, 26.18: +171.4; +167.2, +163.7, +157.7, +151.4

Would Ta3Al5Te12N2 split into other compounds? At each temperature in K, its lowest polymorph, that polymorph's free energy in meV per atom above the products', so that it splits where this is positive, and the reaction:
0 (static): S1, +151.8; 2 Ta3Al5Te12N2 → 4 AlN + 3 Al2Te3 + 3 TaTe2 + 3 TaTe3
100: S1, +147.8; 2 Ta3Al5Te12N2 → 4 AlN + 3 Al2Te3 + 3 TaTe2 + 3 TaTe3
200: S1, +146.2; 2 Ta3Al5Te12N2 → 4 AlN + 3 Al2Te3 + 3 TaTe2 + 3 TaTe3
300: S1, +144.6; 4 Ta3Al5Te12N2 → 8 AlN + 6 Al2Te3 + 3 TaTe4 + 9 TaTe2
450: S1, +141.8; 4 Ta3Al5Te12N2 → 8 AlN + 6 Al2Te3 + 3 TaTe4 + 9 TaTe2
600: S1, +138.9; 4 Ta3Al5Te12N2 → 8 AlN + 6 Al2Te3 + 3 TaTe4 + 9 TaTe2
750: S1, +135.9; 4 Ta3Al5Te12N2 → 8 AlN + 6 Al2Te3 + 3 TaTe4 + 9 TaTe2
900: S1, +132.8; 4 Ta3Al5Te12N2 → 8 AlN + 6 Al2Te3 + 3 TaTe4 + 9 TaTe2

In this potential, at 100 and 200 K Ta3Al5Te12N2 is unstable, and would split into Al2Te3, AlN, TaTe2 and TaTe3; at 300, 450, 600, 750 and 900 K it is unstable, and would split into Al2Te3, AlN, TaTe2 and TaTe4. The products are the lowest mixture of the competing phases at each temperature, as ordered harmonic solids or ideal gases at 1 bar. There are no liquids, so a temperature at which a gas appears is rough. They form no solid solutions, which flatters a hot crystal. Nothing here says how fast it would split. Among the products at 0 K, TaTe3 came from a known structure with an element swapped.

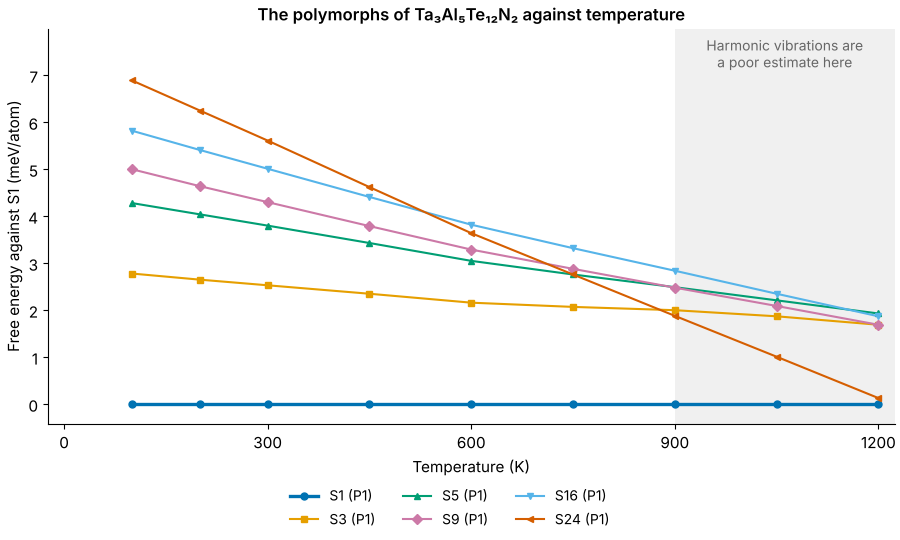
The free energies of the 6 polymorphs that come nearest to the lowest at some temperature up to 900 K, each with harmonic vibrations and any orderings of its own. The lowest is S1 from 100 to 900 K. The next is S3 at 300 K, 2.5 meV/atom higher, and S24 at 900 K, 1.9 meV/atom higher.

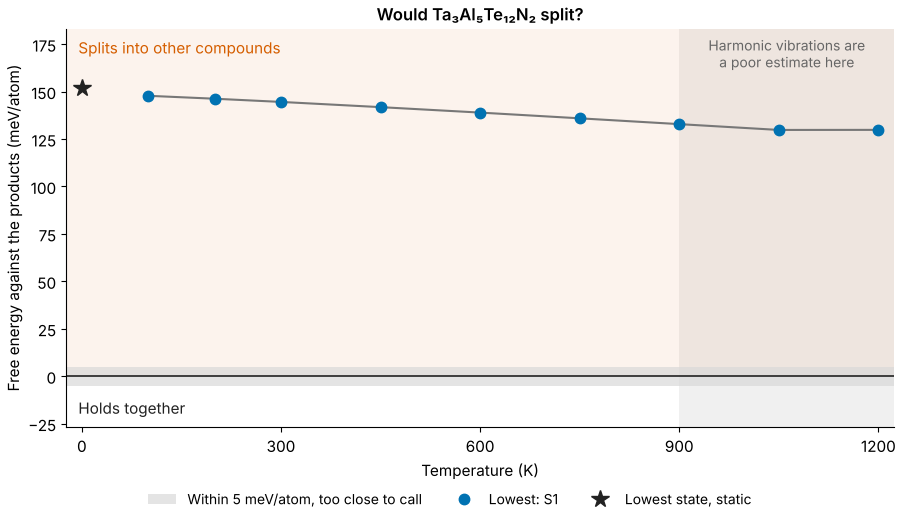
The free energy of the lowest polymorph against the lowest products at each temperature, in the learned potential with harmonic vibrations on both sides. It lies at +144.6 meV/atom at 300 K and +132.8 at 900 K. The products are Al2Te3, AlN, TaTe2 and TaTe4 at 300 K, and the same at 900 K. By 1200 K they are Al2Te3, AlN, TaTe2 and Te2 gas. They form no solid solutions, and nothing is allowed to melt.
